# Compression and biaxial strain: Ba12Mg7Be2As6Cl24, polymorph F1

The nominal charges in Ba12Mg7Be2As6Cl24 are Ba +2, Mg +2, Be +2, As -3 and Cl -1.

## Compression and biaxial strain of Ba12Mg7Be2As6Cl24, polymorph F1

The elastic constants hold for small strains. These calculations go further, to see how the crystal stiffens under pressure, which of its bonds give way, and what it would cost to hold it to a substrate. They also follow its gap.

The values are for this polymorph's structure F1-1.

### The set-up

The settings and the unstrained structure are those of the elastic constants: VASP with plane waves up to 600 eV and r²SCAN+rVV10, in a cell of 51 atoms with a 3×2×1 k-mesh. There is no spin polarisation or spin–orbit coupling. Normal stresses first have the finite basis's offset taken off, which the strained cells put at 0.032 GPa, with tension positive, times the unstrained volume over the cell's own. The unstrained cell keeps a stress of -0.007 -0.008 -0.007 0.000 0.000 0.000 GPa, with tension positive and in the order xx, yy, zz, yz, xz, xy. All pressures, stresses and energies here are counted from the unstrained cell's. A gap is the least over the k-mesh and the two k-points at which an earlier k-mesh had its edges, so an edge that moved elsewhere, or to another k-point that was equivalent before the strain, would be missed. The k-points are in the calculated cell's reciprocal vectors. A relaxation starts from a guess in the open learned potential PET-OMat, as far as that stays near the start, and DFT takes it to forces under 10 meV/Å, or 20 after eight points. One that doesn't get there may end by repeating its best geometry. For each point the listings have VASP's last cycle, its energy in eV and its stress, and then the largest force. The stress is in kbar, in the order xx, yy, zz, xy, yz, zx, and is positive in compression, so a tenth of the mean of the first three is a pressure in GPa. The unstrained cell's last point was:

```
DAV:   5    -0.703052468238E+03   -0.31650E-08   -0.12008E-07  1216   0.202E-03
   1 F= -.70305247E+03 E0= -.70305247E+03  d E =-.389522E-19
  in kB      -0.25158    -0.23738    -0.25272    -0.00110     0.00144     0.00005
```

The levels, in eV, are:

```
on the mesh  k = 0.0000 0.0000 0.0000  highest filled 3.1002  lowest empty 5.6662
on the mesh  k = 0.3333 0.0000 0.0000  highest filled 3.0351  lowest empty 5.3333
at an edge   k = 0.0000 0.0000 0.0000  highest filled 3.1003  lowest empty 5.6663
at an edge   k = 0.3333 0.0000 0.5000  highest filled 3.0352  lowest empty 5.3330
```

The gap is 5.3330 − 3.1003 = 2.2327 eV.

### Under pressure

At each pressure the cell and the atoms relax to the least enthalpy, E + PV. The cell keeps its atoms and whatever symmetry it has, so a transition that needs a larger or less symmetric one would not show. Space groups are those found within 0.01 Å.

At a target of 0.50 GPa the points were:

```
point 1
DAV:  10    -0.703017704377E+03   -0.26787E-06   -0.20266E-05  2408   0.131E-02
   1 F= -.70301770E+03 E0= -.70301770E+03  d E =-.587140E-15
  in kB       4.48157     4.51892     4.53468    -0.03013     0.05491    -0.03372
  largest force 16.7 meV/Å
point 2
DAV:   7    -0.703016656995E+03   -0.20537E-05   -0.14232E-05  2200   0.141E-02
   1 F= -.70301666E+03 E0= -.70301666E+03  d E =-.231723E-11
  in kB       4.74758     4.74399     4.74335     0.00461    -0.00961     0.01419
  largest force 4.4 meV/Å
```

The last point's cell, positions and forces are:

```
  volume of cell :     1425.75
      direct lattice vectors                 reciprocal lattice vectors
     7.099154517 -0.002961495 -0.002078882     0.140859097 -0.000992810 -0.007968150
     0.082693561 11.702634410  0.003721246     0.000035411  0.085450851 -0.000805060
     0.971908631  0.161277359 17.161079647     0.000017056 -0.000018650  0.058270601

 POSITION                                       TOTAL-FORCE (eV/Angst)
 -----------------------------------------------------------------------------------
      2.54393      1.26770      8.95487         0.000142     -0.001970     -0.000290
      3.61317      3.19007      8.59269        -0.001254      0.002818      0.001071
      2.39046      8.89571     10.01757        -0.000409     -0.001059      0.001113
      7.08416      9.16580      7.98794        -0.000646     -0.000838      0.000249
      3.52367     10.61988      7.70312         0.000300      0.000200      0.000267
      5.82307     11.58925      9.51662         0.000662      0.000361      0.000643
      7.41974      4.86804      8.12435         0.000009     -0.000685      0.001084
      4.13392      7.25336      7.66254        -0.000329      0.000149     -0.000321
      2.76130      5.52276      9.88116        -0.001206     -0.000910     -0.000061
      6.45238     10.01988      5.75889        -0.001318      0.001156      0.000450
      7.18010      6.28035     12.14535         0.003131     -0.001845     -0.002430
      2.68368      8.61169      2.08872        -0.000310      0.000155      0.000026
      7.18558      4.17555     16.78805         0.000303     -0.000018      0.000233
      7.21301      7.67367     15.60158        -0.000061     -0.000210     -0.000643
      2.67844      1.67969      4.10963        -0.000362      0.000495      0.000299
      3.69649      6.14103     11.99143         0.001229     -0.000416     -0.001309
      2.68001     10.08386      5.53908        -0.000363      0.001097      0.001830
      6.29194      5.16108      2.96310        -0.000538     -0.000370      0.000003
      5.36757      0.51233     11.73796        -0.001010     -0.001070      0.001453
      3.70008      4.16841     16.80069        -0.000229      0.000069     -0.000194
      3.79895     11.10381     14.65109         0.000834      0.000405     -0.000157
      7.25302     11.05018     14.53574         0.000277      0.000547      0.000145
      2.67111      5.17579      3.03434        -0.000365     -0.000029      0.000082
      2.16072      9.15230     12.34365         0.000413      0.000342      0.000663
      6.08205      1.66471      3.96423        -0.000106      0.000604      0.000784
      0.75238      4.19833      5.87043         0.000911      0.000684     -0.000328
      2.67142      0.38181      0.85139         0.000003      0.000968      0.000106
      6.26355      0.36558      0.80981        -0.000049      0.000904     -0.000141
      3.75463      7.64067     15.52160         0.000651     -0.000353     -0.000341
      7.41509      2.82386     13.66562         0.000280      0.000335     -0.000231
      6.32129      8.62546      2.09791        -0.000307     -0.000248     -0.000153
      3.68985      2.95181     13.52121         0.000385     -0.000271      0.000406
      4.70418      7.13847      5.34415         0.000262      0.000827      0.000020
      1.31929     11.19253      9.18939        -0.000271     -0.001194     -0.001107
      1.56049      7.15935      8.17202         0.000678     -0.001710      0.001172
      4.87918      4.92083      8.44231         0.000304     -0.000435      0.000031
      4.41150      1.33397      7.71012        -0.001523      0.000239     -0.001795
      4.90953      9.12803      9.34416        -0.000537      0.000955     -0.002037
      1.65372      3.12785      9.73311         0.000452      0.000026     -0.000280
      5.44420      1.71501     15.76118         0.000138      0.000317      0.000136
      4.51082     10.90530      3.12843        -0.000228      0.000462      0.000067
      5.47033      8.79792     13.09382         0.000876     -0.000529      0.000061
      0.70854      1.06725      6.31263        -0.000339      0.001536      0.001071
      4.48637      6.36752      0.77583         0.000131      0.000201     -0.000238
      0.92437      2.83193      1.82723         0.000015      0.000494      0.000059
      4.48619      3.99173      5.22335        -0.001060      0.000533      0.000268
      1.95722      0.58818     12.40585         0.001213     -0.000182     -0.000934
      1.94448      9.90018     16.81899         0.000099     -0.000233     -0.000298
      1.89591      5.37271     14.49784        -0.000493      0.000269      0.000442
      0.93040      7.34826      4.45120        -0.000476     -0.000013     -0.000028
      5.70481      3.74671     11.38401         0.000092     -0.002559     -0.000915
 -----------------------------------------------------------------------------------
    total drift:                                0.005508     -0.000361     -0.003974
```

The levels, in eV, are:

```
on the mesh  k = 0.0000 0.0000 0.0000  highest filled 3.1977  lowest empty 5.7580
on the mesh  k = 0.3333 0.0000 0.0000  highest filled 3.1308  lowest empty 5.4144
at an edge   k = 0.0000 0.0000 0.0000  highest filled 3.1974  lowest empty 5.7578
at an edge   k = 0.3333 0.0000 0.5000  highest filled 3.1305  lowest empty 5.4138
```

The gap is 5.4138 − 3.1977 = 2.2161 eV.

At a target of 1.50 GPa the points were:

```
point 1
DAV:  10    -0.702749341625E+03    0.21757E-05   -0.14109E-05  2232   0.136E-02
   1 F= -.70274934E+03 E0= -.70274934E+03  d E =-.271431E-20
  in kB      14.06258    14.24195    14.22144    -0.14786     0.25145    -0.12124
  largest force 47.9 meV/Å
point 2
DAV:   9    -0.702747548182E+03   -0.34130E-06   -0.55117E-06  1704   0.833E-03
   1 F= -.70274755E+03 E0= -.70274755E+03  d E =-.179692E-12
  in kB      14.74351    14.68214    14.66129    -0.01332    -0.05682     0.01011
  largest force 12.0 meV/Å
point 3
DAV:   8    -0.702742711592E+03   -0.19869E-05   -0.33245E-06  1536   0.790E-03
   1 F= -.70274271E+03 E0= -.70274271E+03  d E =-.867620E-11
  in kB      14.71724    14.75917    14.74394     0.00351     0.00968    -0.00305
  largest force 6.0 meV/Å
```

The last point's cell, positions and forces are:

```
  volume of cell :     1382.89
      direct lattice vectors                 reciprocal lattice vectors
     7.012236983 -0.008686080  0.005668655     0.142613393 -0.000895338 -0.008236323
     0.072181796 11.649085505 -0.016485712     0.000106870  0.085842046 -0.000664453
     0.978556567  0.129825231 16.929767009    -0.000047648  0.000083890  0.059069669

 POSITION                                       TOTAL-FORCE (eV/Angst)
 -----------------------------------------------------------------------------------
      2.53347      1.24712      8.85755        -0.000732     -0.001354      0.000017
      3.52124      3.18881      8.47469        -0.000421      0.000812      0.000628
      2.32348      8.84010      9.87644        -0.000183     -0.000090     -0.000239
      6.97951      9.11819      7.86335        -0.000895     -0.000168      0.000169
      3.50131     10.56620      7.57990         0.000762      0.000702     -0.000217
      5.75734     11.52043      9.39925        -0.000566     -0.000272     -0.000331
      7.28231      4.84442      8.02027        -0.001406     -0.000347      0.000084
      4.05859      7.21845      7.56749        -0.000832      0.000040      0.000220
      2.58529      5.51691      9.89811        -0.004621      0.000405      0.002542
      6.30772     10.00638      5.67996         0.004583     -0.003339     -0.002062
      7.35083      6.08582     11.68379         0.001866     -0.000790     -0.001619
      2.66140      8.56046      2.05781        -0.000339     -0.000102     -0.000384
      7.12855      4.12876     16.54721        -0.000005     -0.000337     -0.000053
      7.15669      7.57714     15.29996        -0.001432      0.000462     -0.000402
      2.64581      1.66481      4.06876         0.000716      0.000202     -0.000181
      3.83730      6.11162     11.88121         0.001472     -0.001020      0.001483
      2.59377     10.04267      5.45032         0.000961     -0.000740     -0.001251
      6.21494      5.14065      2.92379         0.001045      0.000017      0.000167
      5.35831      0.43668     11.64964         0.000623      0.000974      0.000367
      3.68468      4.11896     16.55166         0.000089     -0.000005      0.000142
      3.78059     10.98040     14.40989         0.000030      0.000871      0.000064
      7.17885     10.97001     14.37971        -0.002068     -0.000268     -0.000573
      2.63673      5.15416      2.96562         0.000683     -0.000462      0.000518
      2.00037      9.03355     12.19216         0.005039      0.000847      0.001715
      5.99561      1.67148      3.92378         0.000685     -0.000366     -0.000814
      0.76346      4.19003      5.77592        -0.003058     -0.001064     -0.000383
      2.63600      0.36748      0.84526        -0.000566     -0.000126      0.000064
      6.19787      0.35075      0.81627         0.000159      0.000337     -0.000661
      3.75354      7.58340     15.27571        -0.000915      0.001187     -0.000110
      7.32903      2.79025     13.47868         0.000103      0.000332      0.001350
      6.25261      8.57241      2.05965        -0.000032      0.000011     -0.000254
      3.64248      2.87773     13.32089        -0.000775     -0.000181     -0.000187
      4.61909      7.13329      5.24871         0.000696     -0.001315      0.000734
      1.30895     11.12452      9.05898         0.000052      0.000377     -0.000109
      1.51184      7.11978      8.03433        -0.001806      0.001008     -0.001512
      4.75389      4.92021      8.36076         0.000677      0.000336     -0.001715
      4.39646      1.33950      7.63520         0.000451      0.000365     -0.000188
      4.84211      9.07271      9.25715         0.000018      0.000481      0.000728
      1.58639      3.07836      9.60116        -0.001293      0.001328      0.001488
      5.39287      1.66842     15.55623        -0.000522      0.000275      0.000498
      4.45771     10.84726      3.08654         0.000252      0.000042     -0.000778
      5.50902      8.73773     12.83720        -0.001741      0.000089      0.000186
      0.68341      1.09243      6.26462         0.000502     -0.001197     -0.001064
      4.44379      6.34217      0.73994        -0.000271     -0.000007      0.000000
      0.91271      2.81762      1.80063         0.000691      0.000141     -0.000192
      4.40991      3.99010      5.16245         0.002409     -0.000055      0.000183
      1.91992      0.53367     12.24629        -0.000803     -0.000071     -0.000861
      1.95405      9.79958     16.58132        -0.000854     -0.000032      0.000197
      1.92925      5.31186     14.26056         0.000080      0.000009      0.000974
      0.93454      7.31105      4.41382         0.000146      0.000059     -0.000091
      5.62749      3.61574     11.17306         0.001350      0.001998      0.001710
 -----------------------------------------------------------------------------------
    total drift:                                0.002452      0.004440      0.002371
```

The levels, in eV, are:

```
on the mesh  k = 0.0000 0.0000 0.0000  highest filled 3.4546  lowest empty 5.9502
on the mesh  k = 0.3333 0.0000 0.0000  highest filled 3.3760  lowest empty 5.5885
at an edge   k = 0.0000 0.0000 0.0000  highest filled 3.4542  lowest empty 5.9500
at an edge   k = 0.3333 0.0000 0.5000  highest filled 3.3756  lowest empty 5.5878
```

The gap is 5.5878 − 3.4546 = 2.1332 eV.

At a target of 3.00 GPa the points were:

```
point 1
DAV:  10    -0.702064228579E+03    0.12140E-05   -0.20732E-05  2528   0.137E-02
   1 F= -.70206423E+03 E0= -.70206423E+03  d E =-.621466E-12
  in kB      29.03562    29.20801    29.04086    -0.13555     0.36460    -0.34833
  largest force 84.5 meV/Å
point 2
DAV:  11    -0.702091707351E+03    0.57549E-06   -0.37902E-06  1576   0.904E-03
   1 F= -.70209171E+03 E0= -.70209171E+03  d E =-.389455E-27
  in kB      29.74710    29.64145    29.64927    -0.02978    -0.03454    -0.00020
  largest force 14.3 meV/Å
point 3
DAV:   8    -0.702084392670E+03   -0.14470E-05   -0.23492E-06  1384   0.860E-03
   1 F= -.70208439E+03 E0= -.70208439E+03  d E =-.245516E-25
  in kB      29.71414    29.74664    29.72123    -0.01010     0.00241    -0.00933
  largest force 6.3 meV/Å
```

The last point's cell, positions and forces are:

```
  volume of cell :     1335.41
      direct lattice vectors                 reciprocal lattice vectors
     6.916304815 -0.016767769 -0.002020820     0.144581731 -0.000724229 -0.008180386
     0.057611172 11.549394030 -0.004264628     0.000209687  0.086583301 -0.000765626
     0.946591070  0.145533228 16.717350729     0.000017531  0.000022000  0.059816906

 POSITION                                       TOTAL-FORCE (eV/Angst)
 -----------------------------------------------------------------------------------
      2.51894      1.22446      8.76397        -0.000379     -0.001715      0.000461
      3.44233      3.16948      8.34881        -0.000065     -0.000185     -0.000873
      2.25996      8.73908      9.78694        -0.000469     -0.001001      0.000078
      6.86857      9.04278      7.76695        -0.001554     -0.000560     -0.000066
      3.45382     10.46194      7.48750        -0.000007     -0.000081      0.000355
      5.66369     11.42243      9.30248        -0.001806     -0.000090     -0.000422
      7.17007      4.78684      7.90623        -0.002421     -0.000526     -0.001582
      3.99380      7.17500      7.45741         0.000426     -0.000449     -0.000175
      2.49161      5.48187      9.82088        -0.001035     -0.000596      0.000708
      6.14726      9.94314      5.63072         0.004054     -0.001414     -0.003715
      7.29598      6.00565     11.42360        -0.000509      0.000862      0.003039
      2.61726      8.47945      2.04715         0.000392      0.000464     -0.001051
      7.01211      4.12347     16.32343         0.000075     -0.000299      0.000398
      7.02840      7.52528     15.07781        -0.000882      0.000866     -0.000335
      2.60606      1.63935      4.01959         0.001371      0.001233     -0.000182
      3.83611      6.07521     11.74460        -0.001052     -0.001007      0.000065
      2.48838      9.96304      5.38941         0.001651     -0.000434     -0.001787
      6.12531      5.09483      2.88557         0.001424      0.001359     -0.000100
      5.26347      0.41999     11.53165        -0.000444      0.000820      0.000096
      3.61271      4.11232     16.32811         0.000950      0.000439      0.000239
      3.69844     10.90197     14.25230        -0.000870      0.000292     -0.000809
      7.04404     10.89702     14.22898        -0.001770     -0.001186     -0.000872
      2.58782      5.11243      2.90393         0.001683     -0.000072      0.000796
      1.92917      8.93511     12.09669         0.000566      0.000480      0.000366
      5.90561      1.66264      3.87505         0.000281      0.000343     -0.000829
      0.79217      4.15797      5.68735        -0.004320     -0.000438     -0.001905
      2.59198      0.36260      0.84017        -0.000241     -0.000171      0.000016
      6.10942      0.33715      0.81216         0.000784      0.000760     -0.000675
      3.67718      7.55235     15.08334        -0.000030      0.000499      0.000021
      7.20427      2.78868     13.29892         0.000759     -0.000331      0.001264
      6.16234      8.49298      2.05451         0.000386      0.000635     -0.000392
      3.56071      2.86717     13.14649        -0.001112     -0.000796      0.000257
      4.50866      7.10245      5.13732        -0.000723     -0.000591      0.001464
      1.28504     11.01757      8.98265        -0.000169     -0.000428     -0.000078
      1.46973      7.06067      7.91262        -0.001238     -0.000274      0.000385
      4.66185      4.89517      8.24415        -0.001354      0.000335     -0.000612
      4.35225      1.33563      7.52497        -0.000862     -0.001545     -0.000686
      4.76657      8.98061      9.18427        -0.000280      0.000431      0.000051
      1.54124      3.03225      9.49437        -0.001389     -0.000738     -0.000264
      5.29554      1.68274     15.36827         0.000079     -0.002109     -0.000558
      4.38089     10.74566      3.07040         0.000802      0.001968     -0.001909
      5.40394      8.70909     12.66381        -0.000628     -0.001137      0.000491
      0.66869      1.10117      6.21477         0.001623     -0.000958     -0.001423
      4.38170      6.29896      0.72307         0.001048      0.000860      0.000229
      0.89389      2.79327      1.77405         0.002646      0.001239      0.001549
      4.32684      3.96345      5.09097         0.005593      0.002100      0.001902
      1.86597      0.53490     12.09735        -0.002142     -0.000783     -0.002200
      1.89456      9.72430     16.39878        -0.001953      0.000794      0.000293
      1.88809      5.30133     14.06112         0.001577     -0.001049      0.005195
      0.92743      7.24555      4.39333         0.000012      0.000857     -0.000045
      5.51417      3.54854     10.99516         0.001520      0.003327      0.003830
 -----------------------------------------------------------------------------------
    total drift:                                0.022451      0.015482      0.003506
```

The levels, in eV, are:

```
on the mesh  k = 0.0000 0.0000 0.0000  highest filled 3.7202  lowest empty 6.1822
on the mesh  k = 0.3333 0.0000 0.0000  highest filled 3.6357  lowest empty 5.8025
at an edge   k = 0.0000 0.0000 0.0000  highest filled 3.7201  lowest empty 6.1821
at an edge   k = 0.3333 0.0000 0.5000  highest filled 3.6357  lowest empty 5.8021
```

The gap is 5.8021 − 3.7202 = 2.0819 eV.

Together, the points are:

| pressure (GPa) | volume (Å³/atom) | energy (meV/atom) | a, b, c (Å) | space group | gap (eV) | Ba–As (Å) | Ba–Cl (Å) | Be–As (Å) | Mg–As (Å) | Mg–Cl (Å) |
| --- | --- | --- | --- | --- | --- | --- | --- | --- | --- | --- |
| 0.000 | 28.403 | 0.00 | 7.1402, 11.7457, 17.3010 | P1 | 2.233 | 3.4567 | 3.1859 | 2.2200 | 2.6404 | 2.3945 |
| 0.500 | 27.956 | 0.70 | 7.0992, 11.7029, 17.1893 | P1 | 2.216 | 3.4346 | 3.1734 | 2.2151 | 2.6334 | 2.3884 |
| 1.500 | 27.115 | 6.07 | 7.0122, 11.6493, 16.9585 | P1 | 2.133 | 3.3831 | 3.1538 | 2.2016 | 2.6253 | 2.3844 |
| 3.000 | 26.185 | 18.98 | 6.9163, 11.5495, 16.7448 | P1 | 2.082 | 3.3382 | 3.1235 | 2.1891 | 2.6108 | 2.3746 |

By 3.00 GPa the crystal's lengths have changed by -2.67% on average, and its mean bond lengths by -3.43% for Ba–As, -1.96% for Ba–Cl, -1.39% for Be–As, -1.12% for Mg–As and -0.83% for Mg–Cl. The columns of bonds follow the same pairs of atoms at every pressure, those that at rest are within 1.2 times an atom's nearest distance and under 1 Å longer than the sum of the covalent radii, or else under 1.1 times that sum, counting only a cation's distances to anions.

The Birch–Murnaghan equation of third order is P = (3K/2)(x⁷ − x⁵)[1 + (3/4)(K′ − 4)(x² − 1)], with x = (V₀/V)^(1/3). With V₀ held at 28.403 Å³/atom, a fit to 4 points gives K = 28.0 ± 1.5 GPa and K′ = 6.86 ± 1.54, where the error bars are the standard errors of the fit. It returns the pressures 0.000 0.468 1.519 2.996 GPa, and misses none by more than 0.031. A single crystal under pressure has the same stress everywhere, so K should equal Reuss's bound from the elastic tensor, which is 30.2 GPa.

The parabola through the three points nearest to zero pressure gives the gap a slope of -16.7 ± 62.7 meV/GPa. Against the logarithm of the volume the slope, which is the gap's deformation potential, is +0.48 ± 1.84 eV. The error bar is the largest change as further points join the fit.

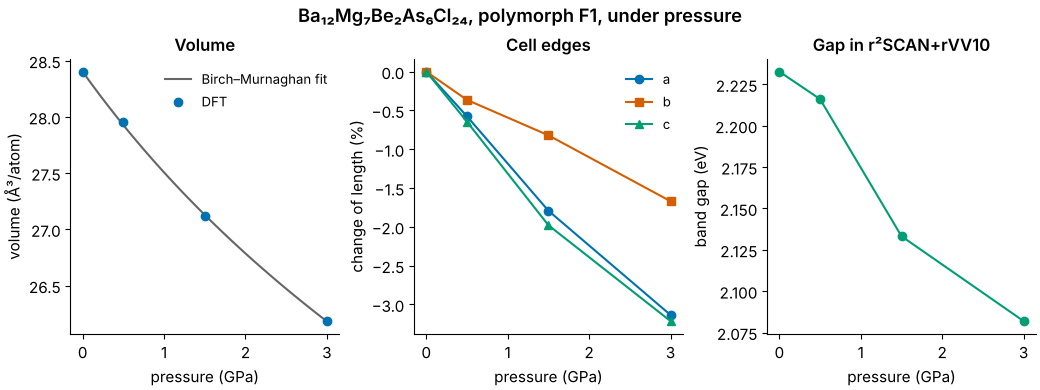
The volume of polymorph F1 against pressure (left), and the change in its cell's edges (middle) and its gap in DFT (right). That is the conventional P1 cell of these runs, whose a, b and c at rest are 7.14, 11.75 and 17.30 Å. At 3.00 GPa the volume is 7.8% smaller than at rest.

### As a strained film

The (0 0 1) planes are the lattice's most widely spaced, with the normal (0.00, 0.00, 1.00), and are the one orientation tried for a film. That plane is stretched or squeezed equally in all directions, as a substrate would hold it, with a positive misfit for a stretch, while the atoms, the thickness and the tilt of the cell's third axis relax. The cell is bulk crystal, with no surface or interface.

At a misfit of -2.0% the points were:

```
point 1
DAV:  11    -0.702815592812E+03    0.20940E-05   -0.12893E-05  2152   0.123E-02
   1 F= -.70281559E+03 E0= -.70281559E+03  d E =-.523242E-27
  in kB      11.40849    13.23358    -1.09031     0.21936    -0.02762     0.00281
  largest force 39.2 meV/Å
point 2
DAV:   9    -0.702817957510E+03   -0.10212E-05   -0.13584E-06  1472   0.727E-03
   1 F= -.70281796E+03 E0= -.70281796E+03  d E =-.638113E-23
  in kB      12.04788    14.01102    -0.21718     0.28162    -0.02439     0.04216
  largest force 8.8 meV/Å
```

The last point's cell, positions and forces are:

```
  volume of cell :     1414.79
      direct lattice vectors                 reciprocal lattice vectors
     6.997439562 -0.000851019 -0.006060416     0.142902624 -0.001021993 -0.007698671
     0.084896864 11.510446992  0.047850244     0.000009599  0.086882171 -0.001116689
     0.947933698  0.225664087 17.565576118     0.000049278 -0.000237028  0.056929916

 POSITION                                       TOTAL-FORCE (eV/Angst)
 -----------------------------------------------------------------------------------
      2.47893      1.26877      9.14610         0.000767     -0.000430     -0.000590
      3.57546      3.15039      8.81120        -0.001428     -0.001156     -0.001544
      2.31370      8.77294     10.30671         0.000037     -0.001322      0.000426
      6.94728      9.03435      8.20252         0.003859      0.002100     -0.002294
      3.42071     10.41706      7.92576         0.001568     -0.002029     -0.001904
      5.67960     11.44427      9.74945        -0.000519      0.001805      0.000254
      7.36778      4.75499      8.33337         0.004633     -0.002104      0.000582
      4.05239      7.15087      7.84761         0.002740      0.001724     -0.000916
      2.76794      5.48767     10.11965         0.002290      0.000200      0.000727
      6.32103      9.79679      5.93890        -0.000822     -0.005468      0.003070
      7.06010      6.30005     12.52172         0.001339     -0.003909      0.003129
      2.66049      8.46622      2.15392        -0.001724      0.000131      0.000227
      7.11329      4.19000     17.19693         0.000131     -0.001447      0.000484
      7.10888      7.63819     16.01918        -0.000877     -0.001054      0.000380
      2.62136      1.62623      4.18257        -0.000472      0.000847     -0.000197
      3.61560      6.13157     12.25634        -0.001820     -0.000313     -0.000395
      2.63090      9.93679      5.71423         0.000455      0.001960      0.001035
      6.20232      5.07741      3.10904        -0.001013     -0.000216      0.000183
      5.26606      0.55008     11.95398         0.001458     -0.000323     -0.000320
      3.63526      4.18386     17.20884        -0.001609     -0.000759      0.000504
      3.71013     11.03528     15.02667        -0.002503      0.001388      0.000165
      7.15759     10.97154     14.91532         0.000304      0.001142     -0.000682
      2.66362      5.05650      3.09020         0.000520     -0.001119      0.000098
      2.12430      9.10601     12.64127         0.000953     -0.000025     -0.003129
      6.01543      1.63379      4.06133         0.000933     -0.000474      0.000474
      0.83807      4.14092      6.05962         0.003997     -0.005442      0.001043
      2.65965      0.37993      0.86717         0.000149      0.000825      0.000005
      6.15559      0.36733      0.83708        -0.001956      0.000838     -0.000020
      3.72414      7.60967     15.92915         0.000488     -0.000189     -0.000227
      7.28604      2.87987     13.99681        -0.001244      0.000651     -0.000324
      6.27734      8.48089      2.19682        -0.000566     -0.000144      0.000482
      3.66714      2.99986     13.85121        -0.000020     -0.000905     -0.000404
      4.44229      7.01126      5.48348        -0.004854      0.007077      0.002020
      1.25151     11.03843      9.42309         0.002334      0.001408      0.002991
      1.51896      7.05966      8.42786        -0.003024     -0.002328     -0.003406
      4.84891      4.85726      8.64843         0.004661     -0.000804      0.001434
      4.29488      1.31981      7.82387         0.003779     -0.001838      0.001121
      4.81271      8.97818      9.58834        -0.002737      0.005129     -0.004070
      1.66977      3.10682     10.04518        -0.000184      0.001550     -0.001421
      5.36395      1.78072     16.14376        -0.000222      0.001159      0.000059
      4.45309     10.71575      3.24368        -0.000294      0.001217     -0.001864
      5.38251      8.76891     13.47029        -0.000896      0.002136      0.002665
      0.70164      1.01309      6.43390        -0.002346      0.001799     -0.000608
      4.45794      6.26325      0.83030         0.000482     -0.002084      0.000407
      0.91352      2.78496      1.87542        -0.001622      0.000134      0.000740
      4.39071      3.90546      5.38700         0.000541     -0.001225     -0.001707
      1.91630      0.68512     12.66597        -0.001456      0.001682      0.003126
      1.92009      9.82776     17.25559        -0.000488      0.001524     -0.000751
      1.88449      5.37949     14.85920         0.000109     -0.002052      0.002131
      1.00639      7.22446      4.58767        -0.004352     -0.001502     -0.003536
      5.63642      3.78748     11.66214         0.000521      0.002236      0.000345
 -----------------------------------------------------------------------------------
    total drift:                               -0.013314      0.002289      0.001892
```

The levels, in eV, are:

```
on the mesh  k = 0.0000 0.0000 0.0000  highest filled 3.3120  lowest empty 5.8278
on the mesh  k = 0.3333 0.0000 0.0000  highest filled 3.2503  lowest empty 5.4786
at an edge   k = 0.0000 0.0000 0.0000  highest filled 3.3120  lowest empty 5.8278
at an edge   k = 0.3333 0.0000 0.5000  highest filled 3.2503  lowest empty 5.4781
```

The gap is 5.4781 − 3.3120 = 2.1661 eV.

At a misfit of +2.0% the points were:

```
point 1
DAV:  10    -0.702840752460E+03    0.50272E-06   -0.14502E-05  2104   0.120E-02
   1 F= -.70284075E+03 E0= -.70284075E+03  d E =-.778237E-22
  in kB      -9.85308   -11.42131     0.53867    -0.69447     0.14508     0.02156
  largest force 38.7 meV/Å
point 2
DAV:   9    -0.702845111021E+03    0.13828E-05   -0.32640E-06  1616   0.879E-03
   1 F= -.70284511E+03 E0= -.70284511E+03  d E =-.276825E-15
  in kB     -10.47631   -12.16155    -0.21466    -0.43582    -0.01287    -0.00373
  largest force 13.7 meV/Å
point 3
DAV:   7    -0.702845392993E+03   -0.64784E-06   -0.18302E-05  2392   0.128E-02
   1 F= -.70284539E+03 E0= -.70284539E+03  d E =-.302284E-13
  in kB     -10.51363   -12.24080    -0.29301    -0.46958    -0.00378     0.00867
  largest force 3.7 meV/Å
```

The last point's cell, positions and forces are:

```
  volume of cell :     1482.48
      direct lattice vectors                 reciprocal lattice vectors
     7.283048307 -0.000881963  0.002335033     0.137307627 -0.001048104 -0.008139207
     0.088372235 11.980151609 -0.051879883     0.000010241  0.083469520 -0.000416063
     1.007810338  0.084568639 16.990772259    -0.000018839  0.000255011  0.058855325

 POSITION                                       TOTAL-FORCE (eV/Angst)
 -----------------------------------------------------------------------------------
      2.62263      1.29375      8.87268        -0.001274     -0.001969     -0.001286
      3.71473      3.25703      8.48452         0.000327      0.000640      0.000897
      2.51945      9.11365      9.82150         0.000158      0.001000     -0.000224
      7.30907      9.36224      7.86847         0.000246     -0.001007      0.001305
      3.66176     10.92436      7.58074        -0.000079     -0.000516      0.000877
      6.03370     11.80529      9.40092         0.001468     -0.001604     -0.000308
      7.56891      5.03217      8.02693        -0.000807     -0.000263      0.000825
      4.25801      7.39695      7.57194        -0.000123     -0.000763      0.000580
      2.82832      5.59459      9.72912        -0.000685     -0.000275     -0.000617
      6.72771     10.27336      5.63674         0.000336     -0.000431     -0.000005
      7.30624      6.29444     12.05716        -0.001656     -0.001236      0.001516
      2.74744      8.82876      2.02053         0.000840      0.000586     -0.000633
      7.34108      4.15136     16.60725         0.000110      0.001030      0.000066
      7.40067      7.74168     15.43835         0.000452      0.001376      0.000169
      2.75262      1.77169      4.10176         0.000898     -0.000507     -0.001070
      3.75761      6.13753     11.87330        -0.000968     -0.001260     -0.001315
      2.82471     10.34734      5.42953        -0.000041     -0.001243     -0.000521
      6.47085      5.30098      2.85520         0.001146     -0.000251      0.000180
      5.50836      0.48067     11.65585        -0.001726      0.000930     -0.000233
      3.80690      4.16293     16.63577         0.000430      0.001499     -0.000564
      3.93566     11.23596     14.48671        -0.000272      0.002161     -0.000411
      7.44985     11.16781     14.30956        -0.001190      0.001609      0.000024
      2.72869      5.32860      3.02802         0.000381     -0.000058      0.000022
      2.32853      9.27756     12.15614        -0.000384      0.000164      0.002710
      6.22210      1.70369      3.91344         0.001214     -0.000758     -0.000277
      0.63124      4.28995      5.77521         0.001457     -0.002607      0.000354
      2.72001      0.40533      0.84358         0.000126      0.000798     -0.000616
      6.44310      0.37236      0.77566         0.000628      0.001278     -0.000348
      3.80733      7.69069     15.34852        -0.000045      0.000617     -0.000005
      7.63111      2.75938     13.49645        -0.000252      0.001490     -0.000277
      6.43607      8.85076      2.02134         0.000210      0.000744      0.000318
      3.77204      2.90610     13.38504        -0.000660      0.000512      0.001053
      4.97915      7.28811      5.29434         0.001621     -0.001369      0.000804
      1.39935     11.44404      9.04837        -0.001046     -0.001501     -0.000981
      1.63216      7.31626      8.04677        -0.001022     -0.002377      0.000099
      4.98764      5.01644      8.34506         0.000797      0.000045     -0.000019
      4.56986      1.35891      7.73754        -0.001576     -0.000727     -0.000100
      5.06342      9.35168      9.16525         0.000085     -0.000681     -0.002149
      1.68626      3.19265      9.51264         0.001566      0.001001     -0.000196
      5.60045      1.63463     15.57485        -0.000447      0.000553      0.000476
      4.62162     11.19549      3.02307        -0.000007     -0.000217     -0.000401
      5.56487      8.84227     12.95348        -0.000140      0.001725      0.000167
      0.70892      1.12654      6.26456        -0.000177     -0.001079     -0.001202
      4.57090      6.50491      0.73996        -0.000212     -0.000033      0.000105
      0.94869      2.90445      1.80848        -0.000236      0.000091     -0.000386
      4.65707      4.10465      5.12183        -0.000338     -0.001424      0.001113
      2.05304      0.48058     12.32594         0.000036      0.000770     -0.001031
      1.98464     10.03429     16.60249        -0.000455      0.000290     -0.000690
      1.91798      5.36211     14.35127         0.000095      0.001032      0.000292
      0.89544      7.53476      4.32764        -0.000536     -0.000772      0.000636
      5.83759      3.72933     11.26015         0.001727      0.002987      0.001275
 -----------------------------------------------------------------------------------
    total drift:                                0.002745      0.009839      0.000432
```

The levels, in eV, are:

```
on the mesh  k = 0.0000 0.0000 0.0000  highest filled 2.9104  lowest empty 5.4567
on the mesh  k = 0.3333 0.0000 0.0000  highest filled 2.8304  lowest empty 5.1913
at an edge   k = 0.0000 0.0000 0.0000  highest filled 2.9104  lowest empty 5.4567
at an edge   k = 0.3333 0.0000 0.5000  highest filled 2.8303  lowest empty 5.1911
```

The gap is 5.1911 − 2.9104 = 2.2807 eV.

The stress that the unstrained cell keeps does work on any strain, which would favour one sign. So the strain energy is the energy less V₀ σ₀:ε, where ε is the whole strain of the relaxed cell. Together, the points are:

| misfit (%) | energy (meV/atom) | strain energy (meV/atom) | from the elastic tensor (meV/atom) | mean tension in the plane (GPa) | strain along the normal (%) | space group | gap (eV) |
| --- | --- | --- | --- | --- | --- | --- | --- |
| -2.0 | 4.60 | 4.57 | 4.33 | -1.328 | 1.70 | P1 | 2.166 |
| 0.0 | 0.00 | 0.00 | 0.00 | 0.000 | 0.00 | P1 | 2.233 |
| 2.0 | 4.06 | 4.09 | 4.33 | 1.114 | -1.63 | P1 | 2.281 |

The elastic tensor gives this plane a biaxial modulus M of 61.0 GPa, an energy of M e² per volume, and a strain along the normal of -0.83 e. The strain energies depart from that as the response stops being linear.

A strain can split a band edge or change which band it is, so the gap's slope is given for each side, from the unstrained point and the nearest other. For each 1% by which the misfit rises it is +33 meV when squeezed and +24 meV when stretched.

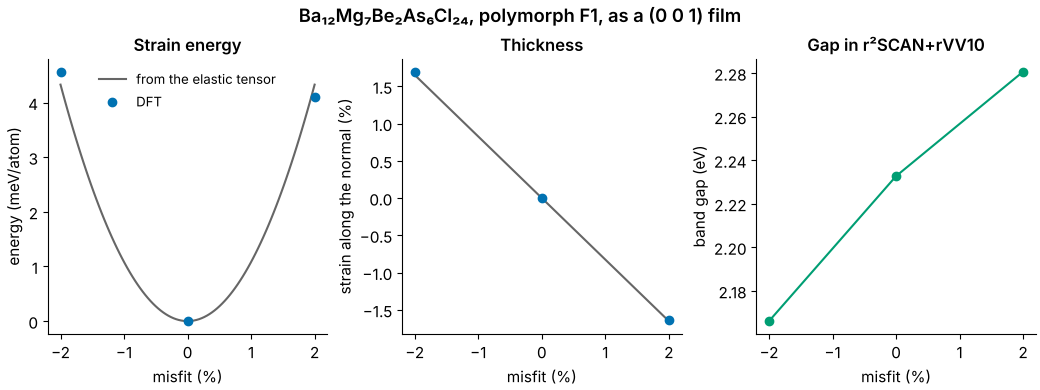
The strain energy of polymorph F1 when its (0 0 1) plane is stretched or squeezed equally in all directions (left), and its strain along the normal (middle) and its gap in DFT (right). The grey lines are what the elastic tensor predicts.



### How far to trust it

The error bars are those of the fits, and leave out the functional's error and the effect of temperature. These runs follow this polymorph alone, in its own cell and symmetry, so they would miss most transitions. These gaps are those of r²SCAN+rVV10, which are usually too small, so their changes mean more than their sizes.

Further known sources of error: the mesh of k-points or wave vectors.
